# Growing a film: the amorphous limit and substrates: TiBe2Se3O10, polymorph S1

The nominal charges in TiBe2Se3O10 are Ti +4, Be +2, Se +4 and O -2.

Five copies of S1, of 96 atoms each, were melted in the learned potential at 2500 K, which is superheated and no melting point, and held there for 8 ps. Each liquid was relaxed as it stood, and also cooled from 1875 to 500 K at 43 K/ps and then relaxed.

To melt it, the crystal was expanded and heated in steps. The slowest element's mean square displacement in each step, as the median of the five, and then in each held liquid over its second half:
```
1200 K  0.40 Å²
1600 K  0.78 Å²
2000 K  1.79 Å²
2500 K  5.21 Å²
in the liquids: 9.5 6.5 7.0 10.2 7.0 Å²
```

Energies in meV/atom at 0 K. Strongest Bragg peak (S1 has 0.49; above 0.5 not counted as a glass, a test that a recrystallised sample would pass here). Share of the nominal anions bonded to another one.
```
melt  quench   E - E(S1)  V/V(S1)  Bragg peak  paired anions
   1  at once     +117.4     1.15        0.14           0.00
   2  at once     +142.7     1.08        0.19           0.00
   3  at once     +146.3     1.11        0.16           0.00
   4  at once     +132.2     1.07        0.15           0.00
   5  at once     +130.9     1.10        0.17           0.00
   1  cooled       +81.1     1.14        0.21           0.00
   2  cooled       +82.7     1.22        0.17           0.00
   3  cooled       +76.7     1.14        0.29           0.00
   4  cooled       +94.2     1.12        0.14           0.00
   5  cooled       +85.5     1.14        0.18           0.00
at once: 5 glasses, lowest +117.4, mean +133.9, standard deviation 11.4
cooled: 5 glasses, lowest +76.7, mean +84.0, standard deviation 6.5
```

The samples are small and were cooled in picoseconds, so a real amorphous film would lie lower, and the limit is an upper bound. The standard deviation is between melts, and leaves out the error of the potential. Only lattices were compared, with nothing calculated of the interface or of reactions at it. Matches in large cells often arise by chance.

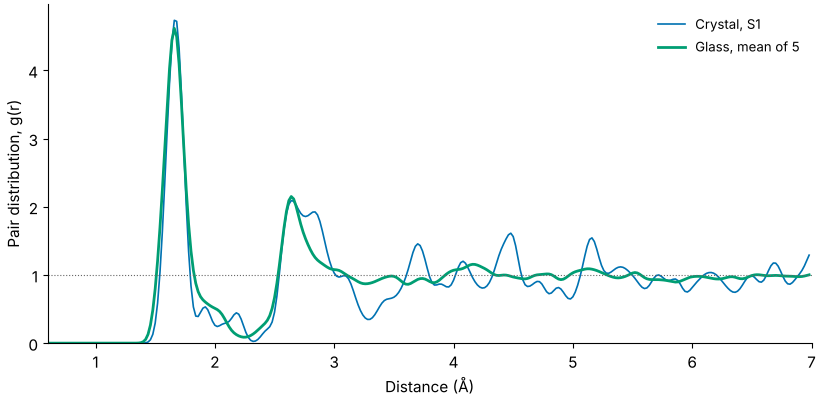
The pair distribution of all atoms in S1 and in the cooled glasses, broadened by 0.05 Å.

Each close polymorph's matches follow. Planes are indexed in the conventional cell on the first line, and a positive strain stretches the film.

```
S1: P1, a b c 4.513 7.024 7.712, angles 65.7 78.4 72.9, from DFT
substrate  face        film plane  cells, film:substrate  area (Å²)  film's strains (%)
MgO        (1 1 1)     (0 1 0)                       2:9       68.3  +1.86 -1.63
Al2O3      (1 1 -2 0)  (1 1 0)                       2:3      106.6  +1.55 -0.87
MgF2       (1 1 0)     (1 0 0)                       2:5       98.4  +2.10 -2.32
LiF        (0 0 1)     (1 1 0)                      2:13      102.8  -0.54 -2.40
substrates that match: 4 of 29
```

```
S2: P1, a b c 4.912 6.513 7.020, angles 117.5 93.7 100.2, from DFT
substrate  face        film plane  cells, film:substrate  area (Å²)  film's strains (%)
Cu         (1 1 1)     (0 0 1)                       1:6       32.9  +2.90 +1.69
Pt         (1 1 1)     (0 0 1)                       2:9       60.1  -1.68 -2.84
MgO        (1 1 0)     (0 0 1)                       2:5       62.0  +0.82 -2.38
Au         (1 1 1)     (0 0 1)                       2:9       65.6  +2.68 +1.48
MgF2       (1 1 0)     (1 0 0)                       2:4       78.8  -0.22 -2.69
substrates that match: 5 of 29
```

```
S12: P1, a b c 4.626 6.633 7.282, angles 73.0 71.9 82.8, from DFT
substrate  face        film plane  cells, film:substrate  area (Å²)  film's strains (%)
KBr        (0 0 1)     (0 1 0)                       2:3       64.1  +0.43 -0.31
CdTe       (0 0 1)     (0 1 0)                       2:3       63.8  +0.22 -0.52
MgF2       (0 0 1)     (0 1 0)                       2:3       63.3  -0.16 -0.90
TiO2       (0 0 1)     (0 1 0)                       2:3       63.0  -0.43 -1.17
MgO        (0 0 1)     (0 0 1)                       2:7       61.3  +1.50 -0.73
SiC        (0 0 0 1)   (0 1 1)                       2:9       73.6  -0.13 -2.45
substrates that match: 9 of 29, the first 6 shown
```

```
S6: P1, a b c 4.868 6.947 7.341, angles 65.1 71.2 77.7, from DFT
substrate  face        film plane  cells, film:substrate  area (Å²)  film's strains (%)
Pt         (1 1 1)     (0 1 0)                       1:5       33.4  +0.12 -1.35
BaF2       (1 1 1)     (1 1 1)                       1:3       49.4  +2.38 -2.40
Cu         (1 1 1)     (1 1 1)                       1:9       49.4  +2.41 -2.38
ZnO        (0 0 0 1)   (1 0 1)                      2:11       99.4  +1.81 -0.95
TiO2       (1 1 0)     (1 0 0)                       2:5       95.6  +2.84 +0.50
substrates that match: 5 of 29
```

```
S5: P1, a b c 6.827 7.270 9.610, angles 106.0 102.6 103.0, from DFT
substrate  face        film plane  cells, film:substrate  area (Å²)  film's strains (%)
GaAs       (1 1 1)     (0 0 1)                       2:7       96.7  +1.44 -1.39
Ge         (1 1 1)     (0 0 1)                       2:7       96.9  +1.52 -1.31
TiO2       (1 1 0)     (0 0 1)                       2:5       95.6  +1.58 -2.66
substrates that match: 3 of 29
```

```
S9: P1, a b c 6.656 7.462 9.506, angles 107.6 101.2 103.6, from DFT
substrate  face        film plane  cells, film:substrate  area (Å²)  film's strains (%)
CaF2       (1 1 1)     (0 1 -1)                      1:5       63.4  +1.75 -1.33
Si         (1 1 1)     (0 1 -1)                      1:5       63.9  +2.16 -0.94
GaP        (1 1 1)     (0 1 -1)                      1:5       64.1  +2.25 -0.85
Pt         (1 1 1)     (1 0 0)                      1:10       66.8  +1.42 -2.51
TiO2       (0 0 1)     (0 1 -1)                      1:3       63.0  +2.79 -2.98
MgO        (0 0 1)     (0 0 1)                      2:11       96.4  +1.65 -1.76
substrates that match: 8 of 29, the first 6 shown
```

```
S3: P1, a b c 4.625 6.667 7.436, angles 65.1 86.4 80.0, from DFT
substrate  face        film plane  cells, film:substrate  area (Å²)  film's strains (%)
BaF2       (1 1 0)     (1 1 0)                       1:2       53.8  +2.02 +1.42
MgO        (1 1 0)     (1 1 0)                       1:4       49.6  -2.03 -2.61
InP        (0 0 1)     (0 1 1)                       2:4       69.3  +1.39 -2.61
Pt         (1 1 1)     (1 1 1)                      2:16      106.9  +2.51 -1.15
substrates that match: 4 of 29
```

```
S13: P1, a b c 4.700 6.808 13.542, angles 80.8 85.5 77.5, from DFT
substrate  face        film plane  cells, film:substrate  area (Å²)  film's strains (%)
Pt         (1 1 1)     (0 1 1)                      1:10       66.8  +2.86 -2.23
Cu         (1 1 1)     (1 0 0)                      1:16       87.8  -0.81 -2.68
KTaO3      (1 1 0)     (1 0 0)                       1:4       89.7  +1.34 -2.73
Ge         (1 1 0)     (1 0 0)                       1:4       90.4  +1.75 -2.34
GaAs       (1 1 0)     (1 0 0)                       1:4       90.3  +1.67 -2.42
substrates that match: 5 of 29
```

```
S15: P1, a b c 7.385 9.468 13.561, angles 100.6 104.3 108.2, from DFT
substrate  face        film plane  cells, film:substrate  area (Å²)  film's strains (%)
Pt         (1 1 1)     (0 0 1)                      1:10       66.8  +1.71 -1.08
substrates that match: 1 of 29
```

```
S4: P1, a b c 4.991 6.490 7.702, angles 106.5 108.9 102.1, from DFT
substrate  face        film plane  cells, film:substrate  area (Å²)  film's strains (%)
Au         (1 1 1)     (0 1 0)                       1:5       36.4  +0.68 -0.48
MgO        (1 1 1)     (0 1 0)                       1:5       37.9  +2.73 +1.55
Al2O3      (0 1 -1 2)  (0 1 0)                       2:3       72.9  +2.52 -2.25
CaF2       (1 1 1)     (0 1 -1)                      2:6       76.1  +2.38 -2.38
BaF2       (0 0 1)     (0 1 -1)                      2:4       76.0  +2.42 -2.52
Si         (1 1 1)     (0 1 -1)                      2:6       76.7  +2.79 -1.99
substrates that match: 9 of 29, the first 6 shown
```

```
S8: P1, a b c 4.665 6.699 20.421, angles 83.1 89.3 80.4, from DFT
substrate  face        film plane  cells, film:substrate  area (Å²)  film's strains (%)
MgO        (0 0 1)     (0 0 1)                       2:7       61.3  +1.30 -1.74
Al2O3      (0 1 -1 2)  (0 1 0)                       1:4       97.2  +2.01 +0.05
substrates that match: 2 of 29
```

```
S7: P1, a b c 6.716 8.513 8.582, angles 103.3 109.1 107.4, from DFT
substrate  face        film plane  cells, film:substrate  area (Å²)  film's strains (%)
Cu         (1 1 1)     (0 1 0)                      1:10       54.9  +1.71 -0.88
MgO        (0 0 1)     (0 1 0)                       1:6       52.6  -0.93 -2.54
Au         (1 1 1)     (0 1 0)                      2:15      109.3  +1.50 -1.09
BaF2       (1 1 0)     (0 1 0)                       2:4      107.5  +1.65 -2.88
substrates that match: 4 of 29
```

Those substrates' conventional cells, in Å, as relaxed in r²SCAN+rVV10:
```
MgO      Fm-3m     4.187 4.187 4.187
Al2O3    R-3c      4.750 4.750 12.962
MgF2     P4_2/mnm  4.595 4.595 3.030
LiF      Fm-3m     3.977 3.977 3.977
Cu       Fm-3m     3.561 3.561 3.561
Pt       Fm-3m     3.929 3.929 3.929
Au       Fm-3m     4.103 4.103 4.103
KBr      Fm-3m     6.537 6.537 6.537
CdTe     F-43m     6.523 6.523 6.523
TiO2     P4_2/mnm  4.583 4.583 2.951
SiC      P6_3mc    3.074 3.074 10.063
BaF2     Fm-3m     6.166 6.166 6.166
ZnO      P6_3mc    3.231 3.231 5.201
GaAs     F-43m     5.649 5.649 5.649
Ge       Fd-3m     5.654 5.654 5.654
CaF2     Fm-3m     5.413 5.413 5.413
Si       Fd-3m     5.434 5.434 5.434
GaP      F-43m     5.439 5.439 5.439
InP      F-43m     5.887 5.887 5.887
KTaO3    Pm-3m     3.982 3.982 3.982
```
